# Inelastic neutron scattering: CsAlSnAs2, polymorph F1

The nominal charges in CsAlSnAs2 are Cs +1, Al +3, Sn +2 and As -3.

The phonons here are calculated in the learned interatomic potential that was used for the structure search.

A neutron that creates a phonon loses that phonon's energy, so the scattering at each momentum transfer Q maps the spectrum. For one mode of angular frequency ω and eigenvector e, the strength is |Σ b·exp(−Q·U·Q/2)·(Q·e)/√m|²·(n + 1)·ħ/(2ω). Σ runs over the primitive cell's N atoms, b is the natural element's coherent scattering length in pymatgen's table, U the atom's mean square displacement, m its mass and n the mode's occupation. The dynamical matrix is taken at Q with the atoms' positions in its phases, so e already holds the phase factor through which the atoms interfere. S(Q, E) is the sum of the strengths in an energy bin, averaged over the directions of Q, and divided by N and by the bin's width. Modes under 0.1 THz are left out.

Polymorph F1 is an ensemble of orderings. This covers ordering F1-1 (C2/m, 20 atoms) and ordering F1-3 (P1, 40 atoms), which stand for 84% and 16% of its weight at 300 K, each for itself and for any uncalculated orderings that are assigned to it.

## Ordering F1-1

The phonons are the learned potential's, from a supercell of 1100 atoms. In each of 40 shells of Q, 0.25 1/Å thick, 100 vectors were drawn at random. The table gives S(Q, E) in thousandths of fm² per meV and atom, averaged over ranges of Q in 1/Å. Empty rows are skipped. Below the optical modes the scattering comes from few of the vectors, and is the least sure. Warming fills the low modes, but its thermal factor also weakens every one-phonon line, so the warm spectrum can lie under the cold one at high energies.

| Energy (meV) | 20 K, Q 0 to 2 | 20 K, Q 2 to 4 | 20 K, Q 4 to 6 | 20 K, Q 6 to 8 | 20 K, Q 8 to 10 | 300 K, Q 2 to 10 |
| --- | --- | --- | --- | --- | --- | --- |
| 0.0 to 1.2 | 0.1 | 3.6 | 7.5 | 44.6 | 83.5 | 219.6 |
| 1.2 to 2.4 | 1.4 | 11.2 | 18.6 | 40.0 | 81.9 | 201.2 |
| 2.4 to 3.6 | 3.9 | 22.1 | 53.0 | 104.9 | 128.7 | 307.8 |
| 3.6 to 4.8 | 6.0 | 52.9 | 132.7 | 246.0 | 351.5 | 494.3 |
| 4.8 to 6.0 | 4.8 | 49.7 | 123.1 | 229.9 | 333.3 | 424.5 |
| 6.0 to 7.2 | 5.7 | 56.7 | 139.5 | 260.7 | 398.5 | 447.3 |
| 7.2 to 8.5 | 4.4 | 52.2 | 129.4 | 238.0 | 337.1 | 381.5 |
| 8.5 to 9.7 | 3.0 | 37.4 | 89.5 | 181.7 | 273.7 | 278.9 |
| 9.7 to 10.9 | 3.0 | 36.9 | 98.6 | 174.5 | 267.0 | 260.1 |
| 10.9 to 12.1 | 1.8 | 22.1 | 59.2 | 105.6 | 150.8 | 142.4 |
| 12.1 to 13.3 | 2.4 | 27.5 | 70.0 | 122.4 | 194.1 | 160.0 |
| 13.3 to 14.5 | 1.2 | 14.5 | 36.3 | 67.8 | 106.9 | 83.8 |
| 14.5 to 15.7 | 1.0 | 13.7 | 34.9 | 60.4 | 88.7 | 70.7 |
| 15.7 to 16.9 | 2.0 | 20.2 | 51.6 | 89.5 | 148.8 | 101.8 |
| 16.9 to 18.1 | 0.5 | 4.0 | 10.1 | 17.4 | 29.0 | 19.2 |
| 18.1 to 19.3 | 0.6 | 5.2 | 13.4 | 26.2 | 35.2 | 24.2 |
| 19.3 to 20.5 | 1.0 | 7.4 | 18.9 | 33.4 | 51.4 | 32.5 |
| 20.5 to 21.7 | 1.2 | 8.6 | 22.6 | 43.2 | 68.5 | 39.1 |
| 21.7 to 22.9 | 1.3 | 10.3 | 24.6 | 41.0 | 68.3 | 38.1 |
| 22.9 to 24.2 | 4.6 | 23.6 | 65.8 | 117.0 | 189.1 | 99.7 |
| 24.2 to 25.4 | 4.0 | 18.0 | 47.6 | 92.9 | 147.3 | 74.8 |
| 25.4 to 26.6 | 2.4 | 11.6 | 31.1 | 57.4 | 95.5 | 46.4 |
| 26.6 to 27.8 | 0.5 | 3.0 | 8.1 | 13.0 | 19.3 | 10.2 |
| 27.8 to 29.0 | 0.0 | 0.0 | 0.0 | 0.3 | 0.1 | 0.1 |
| 32.6 to 33.8 | 0.4 | 1.6 | 4.6 | 9.6 | 15.7 | 6.6 |
| 33.8 to 35.0 | 0.5 | 2.3 | 6.3 | 10.6 | 16.6 | 7.6 |
| 35.0 to 36.2 | 0.2 | 1.0 | 2.9 | 7.2 | 8.0 | 4.1 |
| 36.2 to 37.4 | 0.4 | 2.1 | 5.6 | 11.1 | 16.1 | 7.4 |
| 37.4 to 38.6 | 0.9 | 4.0 | 11.2 | 22.1 | 32.3 | 14.5 |
| 38.6 to 39.9 | 0.2 | 0.9 | 2.0 | 4.0 | 5.6 | 2.6 |
| 39.9 to 41.1 | 0.8 | 3.6 | 10.1 | 19.4 | 28.5 | 12.3 |
| 41.1 to 42.3 | 1.5 | 6.1 | 18.4 | 33.8 | 53.7 | 22.5 |
| 42.3 to 43.5 | 1.2 | 4.9 | 13.7 | 26.3 | 39.2 | 16.8 |
| 43.5 to 44.7 | 1.2 | 4.3 | 12.5 | 23.8 | 35.8 | 14.8 |
| 44.7 to 45.9 | 0.2 | 1.0 | 2.6 | 4.0 | 6.5 | 2.8 |
| 45.9 to 47.1 | 0.1 | 0.4 | 1.0 | 1.7 | 2.3 | 1.1 |

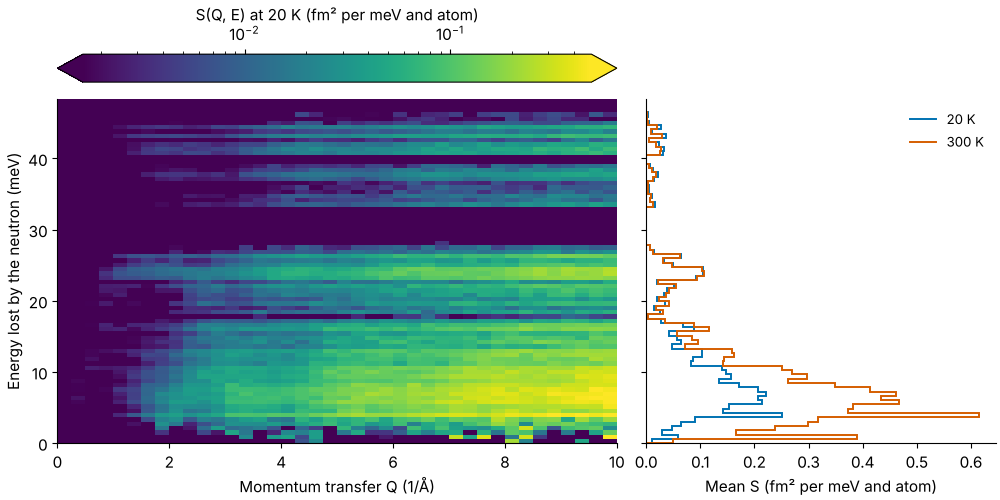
The coherent one-phonon scattering by a powder of ordering F1-1 at 20 K (left, on a logarithmic scale), and its mean over Q from 2 to 10 1/Å at two temperatures (right). The speckle comes from sampling 100 vectors in each shell of Q.

These are the peaks of the mean spectrum at 20 K. A peak is a bin, 0.60 meV wide, that stands over three combined standard errors above the dip between it and any higher one. The search starts after the first bin that lies wholly above 0.1 THz, and at most the ten highest are listed.

| Energy (meV) | THz | S (fm² per meV and atom) | Standard error of S over ten batches of directions |
| --- | --- | --- | --- |
| 3.9 | 0.95 | 0.2504 | ±0.0078 |
| 6.9 | 1.68 | 0.2221 | ±0.0039 |
| 9.4 | 2.26 | 0.1559 | ±0.0039 |
| 12.4 | 2.99 | 0.1036 | ±0.0036 |
| 14.2 | 3.43 | 0.0650 | ±0.0022 |
| 16.0 | 3.87 | 0.0874 | ±0.0027 |
| 22.0 | 5.33 | 0.0518 | ±0.0010 |
| 23.9 | 5.77 | 0.1052 | ±0.0016 |
| 26.3 | 6.35 | 0.0651 | ±0.0013 |
| 43.2 | 10.44 | 0.0362 | ±0.0004 |

## Ordering F1-3

The phonons are the learned potential's, from a supercell of 1320 atoms. In each of 40 shells of Q, 0.25 1/Å thick, 100 vectors were drawn at random. The table gives S(Q, E) in thousandths of fm² per meV and atom, averaged over ranges of Q in 1/Å. Empty rows are skipped. Below the optical modes the scattering comes from few of the vectors, and is the least sure. Warming fills the low modes, but its thermal factor also weakens every one-phonon line, so the warm spectrum can lie under the cold one at high energies.

| Energy (meV) | 20 K, Q 0 to 2 | 20 K, Q 2 to 4 | 20 K, Q 4 to 6 | 20 K, Q 6 to 8 | 20 K, Q 8 to 10 | 300 K, Q 2 to 10 |
| --- | --- | --- | --- | --- | --- | --- |
| 0.0 to 1.2 | 4.6 | 4.7 | 2.5 | 13.5 | 40.8 | 84.2 |
| 1.2 to 2.4 | 1.6 | 13.7 | 30.9 | 54.5 | 77.9 | 238.3 |
| 2.4 to 3.6 | 3.3 | 24.5 | 56.6 | 92.7 | 131.6 | 303.3 |
| 3.6 to 4.8 | 6.9 | 53.2 | 136.4 | 242.3 | 367.3 | 493.9 |
| 4.8 to 6.0 | 5.3 | 50.3 | 121.0 | 217.4 | 345.1 | 417.3 |
| 6.0 to 7.2 | 5.6 | 54.0 | 142.9 | 251.1 | 397.2 | 443.6 |
| 7.2 to 8.4 | 4.5 | 46.3 | 123.3 | 217.6 | 337.2 | 359.8 |
| 8.4 to 9.6 | 3.2 | 38.3 | 97.7 | 173.9 | 284.6 | 287.5 |
| 9.6 to 10.8 | 2.8 | 38.9 | 95.0 | 166.7 | 250.9 | 249.8 |
| 10.8 to 12.0 | 1.9 | 25.5 | 61.7 | 111.6 | 172.4 | 155.5 |
| 12.0 to 13.2 | 2.5 | 28.7 | 72.8 | 133.2 | 200.9 | 168.6 |
| 13.2 to 14.4 | 1.2 | 14.8 | 37.3 | 69.3 | 100.1 | 82.6 |
| 14.4 to 15.6 | 1.1 | 12.9 | 33.4 | 56.6 | 91.1 | 67.8 |
| 15.6 to 16.8 | 1.7 | 18.8 | 47.1 | 88.7 | 129.3 | 93.3 |
| 16.8 to 18.1 | 0.5 | 5.9 | 13.2 | 23.2 | 39.8 | 25.8 |
| 18.1 to 19.3 | 0.8 | 5.6 | 13.8 | 26.0 | 39.6 | 25.5 |
| 19.3 to 20.5 | 1.0 | 7.5 | 20.7 | 36.0 | 56.9 | 34.9 |
| 20.5 to 21.7 | 1.0 | 8.4 | 22.6 | 42.7 | 59.8 | 36.8 |
| 21.7 to 22.9 | 1.5 | 9.9 | 26.5 | 47.2 | 75.7 | 41.4 |
| 22.9 to 24.1 | 3.9 | 21.4 | 56.9 | 108.4 | 167.6 | 89.1 |
| 24.1 to 25.3 | 3.3 | 15.9 | 43.3 | 83.8 | 129.3 | 66.9 |
| 25.3 to 26.5 | 2.5 | 12.1 | 32.2 | 64.3 | 99.2 | 49.4 |
| 26.5 to 27.7 | 1.0 | 4.7 | 11.3 | 22.1 | 35.7 | 17.4 |
| 27.7 to 28.9 | 0.4 | 2.1 | 6.0 | 11.3 | 18.0 | 8.8 |
| 32.5 to 33.7 | 0.4 | 1.7 | 4.6 | 9.5 | 11.6 | 5.9 |
| 33.7 to 34.9 | 0.5 | 2.5 | 6.4 | 12.0 | 16.8 | 8.0 |
| 34.9 to 36.1 | 0.1 | 1.0 | 3.2 | 5.8 | 8.7 | 4.0 |
| 36.1 to 37.3 | 0.4 | 1.9 | 5.3 | 9.2 | 15.1 | 6.6 |
| 37.3 to 38.5 | 1.1 | 4.8 | 14.0 | 28.0 | 40.9 | 18.1 |
| 38.5 to 39.7 | 0.5 | 2.0 | 5.2 | 9.6 | 15.4 | 6.6 |
| 39.7 to 40.9 | 1.0 | 4.6 | 12.6 | 24.2 | 36.8 | 15.6 |
| 40.9 to 42.1 | 0.7 | 2.9 | 8.1 | 14.9 | 23.9 | 9.9 |
| 42.1 to 43.3 | 1.0 | 3.7 | 10.5 | 19.9 | 29.8 | 12.8 |
| 43.3 to 44.5 | 1.0 | 3.7 | 12.1 | 21.6 | 31.5 | 13.4 |
| 44.5 to 45.7 | 0.7 | 3.1 | 8.4 | 15.6 | 24.2 | 9.9 |
| 45.7 to 46.9 | 0.1 | 0.4 | 1.0 | 2.4 | 2.9 | 1.3 |

These are the peaks of the mean spectrum at 20 K. A peak is a bin, 0.60 meV wide, that stands over three combined standard errors above the dip between it and any higher one. The search starts after the first bin that lies wholly above 0.1 THz, and at most the ten highest are listed.

| Energy (meV) | THz | S (fm² per meV and atom) | Standard error of S over ten batches of directions |
| --- | --- | --- | --- |
| 3.9 | 0.95 | 0.2533 | ±0.0083 |
| 6.9 | 1.67 | 0.2247 | ±0.0045 |
| 12.3 | 2.98 | 0.1166 | ±0.0028 |
| 15.9 | 3.86 | 0.0725 | ±0.0021 |
| 18.4 | 4.44 | 0.0314 | ±0.0012 |
| 20.2 | 4.87 | 0.0432 | ±0.0014 |
| 22.0 | 5.31 | 0.0496 | ±0.0016 |
| 23.8 | 5.75 | 0.1111 | ±0.0019 |
| 25.6 | 6.18 | 0.0699 | ±0.0012 |
| 44.2 | 10.69 | 0.0263 | ±0.0007 |

## Limits

As a test, six supercells were drawn from the harmonic phonons' own distribution of displacements, with zero-point motion. This is the rms force that the harmonic constants miss in them, as a share of the whole, at the first of 100, 300 and 600 K where it passes 40%. The test's supercell is smaller than the phonons', and has harmonic constants of its own. A large share need not shift an element's mean frequency much.

| T (K) | All atoms of ordering F1-1 | Al | As | Sn | Cs |
| --- | --- | --- | --- | --- | --- |
| 600 | 28% | 26% | 28% | 25% | 41% |

The bars cover the sampling alone. Incoherent scattering, absorption, scattering by several phonons and the modes' widths are left out, as is which Q and E an instrument can reach. For Cs in ordering F1-1 41% of the rms force isn't harmonic at 600 K, so that element's motion is rough from there. No separate long-range electric term is added to the phonons, so the splitting of longitudinal from transverse optical modes is missing at Γ and rough near it.
